# Growing a film: the amorphous limit and substrates: MnAsTe4F, polymorph S1

The nominal charges in MnAsTe4F are Mn +4, As +5, Te -2 and F -1.

Five copies of S1, of 98 atoms each, were melted in the learned potential at 1600 K, which is superheated and no melting point, and held there for 8 ps. Each liquid was relaxed as it stood, and also cooled from 1200 to 320 K at 27.5 K/ps and then relaxed.

To melt it, the crystal was expanded and heated in steps. The slowest element's mean square displacement in each step, as the median of the five, and then in each held liquid over its second half:
```
1200 K  1.96 Å²
1600 K  6.04 Å²
in the liquids: 9.0 9.4 15.5 10.9 16.7 Å²
```

Energies in meV/atom at 0 K. Strongest Bragg peak (S1 has 1.00; above 0.5 not counted as a glass). Share of the nominal anions bonded to another one.
```
melt  quench   E - E(S1)  V/V(S1)  Bragg peak  paired anions
   1  at once     +122.6     1.13        0.17           0.77
   2  at once     +117.1     1.11        0.13           0.76
   3  at once     +110.0     1.18        0.17           0.76
   4  at once     +137.1     1.16        0.18           0.77
   5  at once     +136.6     1.16        0.13           0.76
   1  cooled       +67.9     1.09        0.15           0.77
   2  cooled       +69.9     1.08        0.14           0.74
   3  cooled       +62.9     1.11        0.17           0.76
   4  cooled       +74.3     1.11        0.17           0.79
   5  cooled       +67.4     1.11        0.25           0.76
at once: 5 glasses, lowest +110.0, mean +124.7, standard deviation 12.0
cooled: 5 glasses, lowest +62.9, mean +68.5, standard deviation 4.1
```

The samples are small and were cooled in picoseconds, so a real amorphous film would lie lower, and the limit is an upper bound. The standard deviation is between melts, and leaves out the error of the potential. Only lattices were compared, with nothing calculated of the interface or of reactions at it. Matches in large cells often arise by chance. The glasses have more bonds between anions than the crystal, so they aren't quite the same compound in another arrangement.

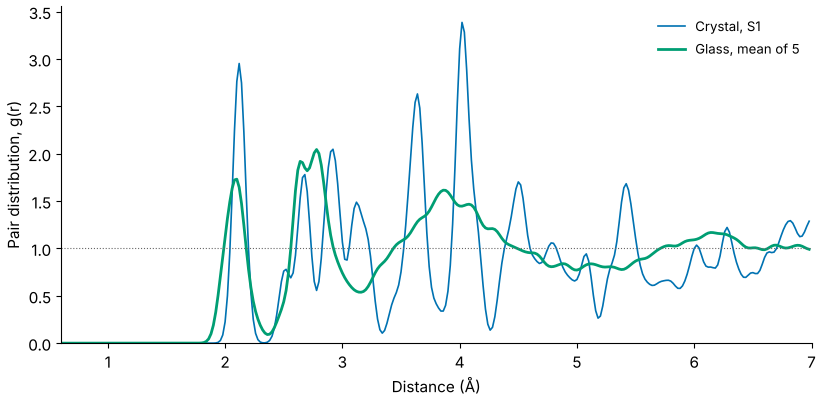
The pair distribution of all atoms in S1 and in the cooled glasses, broadened by 0.05 Å.

Each close polymorph's matches follow. Planes are indexed in the conventional cell on the first line, and a positive strain stretches the film.

```
S1: P2_1/m, a b c 9.809 4.053 10.329, angles 90.0 114.9 90.0, from DFT
substrate  face        film plane  cells, film:substrate  area (Å²)  film's strains (%)
Ge         (1 1 0)     (1 0 1)                       1:3       67.8  -0.07 -1.36
GaAs       (1 1 0)     (1 0 1)                       1:3       67.7  -0.15 -1.44
KTaO3      (1 1 0)     (1 0 1)                       1:3       67.3  -0.47 -1.76
InP        (0 0 1)     (1 0 1)                       1:4       69.3  +2.70 -1.91
LiF        (0 0 1)     (0 0 1)                      2:10       79.1  +1.36 -1.88
Pt         (1 1 1)     (0 0 1)                      2:12       80.2  +2.81 -1.90
substrates that match: 6 of 29
```

```
S4: P1, a b c 4.154 9.184 9.739, angles 88.0 89.2 89.5, from DFT
substrate  face        film plane  cells, film:substrate  area (Å²)  film's strains (%)
MgO        (0 0 1)     (0 1 -2)                     1:10       87.6  +1.09 -1.00
Pt         (1 1 1)     (0 1 0)                      2:12       80.2  +0.57 -1.43
InP        (0 0 1)     (0 1 2)                       1:5       86.6  +1.57 +0.20
Al2O3      (0 0 0 1)   (0 1 0)                       2:4       78.1  -0.72 -2.70
substrates that match: 4 of 29
```

```
S5: P1, a b c 4.148 13.602 20.389, angles 104.9 90.2 90.0, from DFT
substrate  face        film plane  cells, film:substrate  area (Å²)  film's strains (%)
InP        (1 1 1)     (0 1 -1)                      1:6       90.0  +1.05 +0.31
MgO        (1 1 0)     (0 1 0)                       1:7       86.8  +1.68 +0.89
substrates that match: 2 of 29
```

```
S6: P1, a b c 4.145 13.617 20.499, angles 106.1 90.1 90.1, from DFT
substrate  face        film plane  cells, film:substrate  area (Å²)  film's strains (%)
MgO        (1 1 0)     (0 1 0)                       1:7       86.8  +1.11 +0.99
InP        (0 0 1)     (0 1 0)                       1:5       86.6  +1.53 +0.43
substrates that match: 2 of 29
```

```
S10: P2_1, a b c 9.865 4.145 9.975, angles 90.0 115.0 90.0, from DFT
substrate  face        film plane  cells, film:substrate  area (Å²)  film's strains (%)
InP        (0 0 1)     (1 0 1)                       1:4       69.3  +0.43 -0.48
MgO        (0 0 1)     (1 0 1)                       1:8       70.1  +1.01 +0.10
Pt         (1 1 1)     (0 0 1)                      2:12       80.2  +0.53 -2.45
substrates that match: 3 of 29
```

```
S7: P1, a b c 4.054 8.100 12.500, angles 78.4 80.8 75.8, from DFT
substrate  face        film plane  cells, film:substrate  area (Å²)  film's strains (%)
GaAs       (1 1 1)     (0 1 1)                       1:4       55.3  +2.85 -1.47
Ge         (1 1 1)     (0 1 1)                       1:4       55.4  +2.94 -1.39
KTaO3      (0 0 1)     (0 0 1)                       2:4       63.4  +1.44 -1.80
LiF        (0 0 1)     (0 0 1)                       2:8       63.3  +1.32 -1.92
InP        (1 1 1)     (0 1 2)                       1:5       75.0  +2.67 -1.24
AlN        (0 0 0 1)   (0 1 0)                      2:12      100.0  +1.59 -1.66
substrates that match: 8 of 29, the first 6 shown
```

```
S15: P1, a b c 4.144 7.974 11.705, angles 88.0 81.6 76.9, from DFT
substrate  face        film plane  cells, film:substrate  area (Å²)  film's strains (%)
MgO        (0 0 1)     (0 1 2)                       1:9       78.9  +1.07 -2.74
InP        (1 1 0)     (0 1 0)                       2:4       98.0  +2.78 -0.66
SiC        (0 0 0 1)   (0 1 1)                      2:14      114.6  +1.14 -1.92
LiF        (0 0 1)     (0 1 1)                      2:15      118.6  +1.93 +0.77
AlN        (0 0 0 1)   (0 1 1)                      2:14      116.6  +2.04 -1.04
Al2O3      (0 0 0 1)   (0 1 1)                       2:6      117.2  +2.30 -0.79
substrates that match: 6 of 29
```

```
S26: P1, a b c 4.200 7.986 11.899, angles 94.1 92.6 105.0, from DFT
substrate  face        film plane  cells, film:substrate  area (Å²)  film's strains (%)
MgO        (1 1 0)     (0 1 0)                       1:4       49.6  +1.97 -2.61
ZnO        (0 0 0 1)   (0 1 0)                      2:11       99.4  +1.78 -2.15
Pt         (1 1 1)     (0 1 0)                      2:15      100.2  +2.72 -2.25
CaF2       (0 0 1)     (0 1 -1)                      2:8      117.2  +1.99 +0.58
Si         (0 0 1)     (0 1 -1)                      2:8      118.1  +2.40 +0.98
GaP        (0 0 1)     (0 1 -1)                      2:8      118.3  +2.49 +1.07
substrates that match: 6 of 29
```

Those substrates' conventional cells, in Å, as relaxed in r²SCAN+rVV10:
```
Ge       Fd-3m     5.654 5.654 5.654
GaAs     F-43m     5.649 5.649 5.649
KTaO3    Pm-3m     3.982 3.982 3.982
InP      F-43m     5.887 5.887 5.887
LiF      Fm-3m     3.977 3.977 3.977
Pt       Fm-3m     3.929 3.929 3.929
MgO      Fm-3m     4.187 4.187 4.187
Al2O3    R-3c      4.750 4.750 12.962
AlN      P6_3mc    3.101 3.101 4.969
SiC      P6_3mc    3.074 3.074 10.063
ZnO      P6_3mc    3.231 3.231 5.201
CaF2     Fm-3m     5.413 5.413 5.413
Si       Fd-3m     5.434 5.434 5.434
GaP      F-43m     5.439 5.439 5.439
```
